# Inelastic neutron scattering: Mg5V4SeS12, polymorph S721

The nominal charges in Mg5V4SeS12 are Mg +2, V +4, Se -2 and S -2.

The phonons here are calculated in the learned interatomic potential that was used for the structure search.

A neutron that creates a phonon loses that phonon's energy, so the scattering at each momentum transfer Q maps the spectrum. For one mode of angular frequency ω and eigenvector e, the strength is |Σ b·exp(−Q·U·Q/2)·(Q·e)/√m|²·(n + 1)·ħ/(2ω). Σ runs over the primitive cell's N atoms, b is the natural element's coherent scattering length in pymatgen's table, U the atom's mean square displacement, m its mass and n the mode's occupation. The dynamical matrix is taken at Q with the atoms' positions in its phases, so e already holds the phase factor through which the atoms interfere. S(Q, E) is the sum of the strengths in an energy bin, averaged over the directions of Q, and divided by N and by the bin's width. Modes under 0.1 THz are left out.

## Polymorph S721

The phonons are the learned potential's, from a supercell of 2200 atoms. In each of 40 shells of Q, 0.25 1/Å thick, 100 vectors were drawn at random. The table gives S(Q, E) in thousandths of fm² per meV and atom, averaged over ranges of Q in 1/Å. Empty rows are skipped. Below the optical modes the scattering comes from few of the vectors, and is the least sure. Warming fills the low modes, but its thermal factor also weakens every one-phonon line, so the warm spectrum can lie under the cold one at high energies.

| Energy (meV) | 20 K, Q 0 to 2 | 20 K, Q 2 to 4 | 20 K, Q 4 to 6 | 20 K, Q 6 to 8 | 20 K, Q 8 to 10 | 300 K, Q 2 to 10 |
| --- | --- | --- | --- | --- | --- | --- |
| 0.0 to 1.3 | 0.3 | 0.0 | 0.0 | 12.0 | 0.0 | 21.8 |
| 1.3 to 2.6 | 0.1 | 1.8 | 5.9 | 15.1 | 26.5 | 70.2 |
| 2.6 to 3.9 | 0.3 | 7.4 | 9.3 | 9.2 | 14.4 | 49.8 |
| 3.9 to 5.3 | 0.5 | 6.7 | 14.7 | 20.5 | 31.2 | 67.9 |
| 5.3 to 6.6 | 0.4 | 6.3 | 18.8 | 30.8 | 38.7 | 72.9 |
| 6.6 to 7.9 | 0.7 | 7.5 | 15.7 | 31.6 | 52.8 | 67.0 |
| 7.9 to 9.2 | 1.3 | 13.9 | 33.3 | 57.0 | 83.5 | 102.9 |
| 9.2 to 10.5 | 1.3 | 14.5 | 36.5 | 69.9 | 100.1 | 107.8 |
| 10.5 to 11.8 | 1.4 | 15.5 | 33.1 | 63.4 | 105.2 | 95.1 |
| 11.8 to 13.2 | 1.5 | 16.7 | 43.7 | 76.9 | 112.3 | 103.2 |
| 13.2 to 14.5 | 1.1 | 13.0 | 30.2 | 53.0 | 80.2 | 68.9 |
| 14.5 to 15.8 | 1.3 | 13.9 | 36.5 | 59.2 | 91.3 | 74.1 |
| 15.8 to 17.1 | 1.4 | 13.2 | 33.0 | 59.1 | 92.0 | 67.7 |
| 17.1 to 18.4 | 1.4 | 13.6 | 32.3 | 57.1 | 86.6 | 61.8 |
| 18.4 to 19.7 | 1.4 | 14.7 | 33.8 | 62.9 | 91.2 | 62.2 |
| 19.7 to 21.0 | 1.4 | 15.6 | 38.8 | 65.6 | 102.0 | 65.2 |
| 21.0 to 22.4 | 1.3 | 12.4 | 30.7 | 51.8 | 77.9 | 49.5 |
| 22.4 to 23.7 | 1.0 | 8.7 | 22.6 | 40.2 | 57.4 | 35.7 |
| 23.7 to 25.0 | 0.5 | 4.9 | 12.3 | 21.2 | 28.8 | 18.3 |
| 25.0 to 26.3 | 1.3 | 8.7 | 22.1 | 41.4 | 58.8 | 34.2 |
| 26.3 to 27.6 | 1.5 | 11.0 | 28.0 | 48.4 | 70.9 | 40.9 |
| 27.6 to 28.9 | 1.6 | 11.8 | 29.9 | 52.5 | 80.1 | 44.4 |
| 28.9 to 30.3 | 1.1 | 7.3 | 18.9 | 34.2 | 50.8 | 27.4 |
| 30.3 to 31.6 | 1.3 | 8.0 | 20.8 | 38.4 | 56.9 | 29.8 |
| 31.6 to 32.9 | 1.3 | 7.8 | 20.2 | 37.2 | 54.0 | 28.7 |
| 32.9 to 34.2 | 0.8 | 4.8 | 12.7 | 23.1 | 33.2 | 17.4 |
| 34.2 to 35.5 | 1.1 | 6.3 | 16.8 | 29.1 | 44.6 | 22.5 |
| 35.5 to 36.8 | 1.0 | 6.1 | 15.8 | 29.1 | 42.9 | 21.2 |
| 36.8 to 38.1 | 1.1 | 5.6 | 15.0 | 28.3 | 42.1 | 20.4 |
| 38.1 to 39.5 | 0.9 | 4.5 | 12.8 | 22.6 | 34.3 | 16.3 |
| 39.5 to 40.8 | 1.3 | 5.4 | 15.5 | 27.2 | 42.6 | 19.6 |
| 40.8 to 42.1 | 0.8 | 3.3 | 9.7 | 16.4 | 24.8 | 11.6 |
| 42.1 to 43.4 | 0.5 | 2.0 | 5.8 | 11.3 | 18.2 | 7.8 |
| 43.4 to 44.7 | 1.0 | 3.7 | 11.3 | 20.4 | 29.3 | 13.1 |
| 44.7 to 46.0 | 1.0 | 4.0 | 10.6 | 20.5 | 28.3 | 12.9 |
| 46.0 to 47.4 | 0.6 | 1.9 | 5.8 | 10.7 | 15.4 | 6.9 |
| 47.4 to 48.7 | 0.0 | 0.1 | 0.3 | 0.4 | 0.4 | 0.2 |
| 48.7 to 50.0 | 0.0 | 0.2 | 0.6 | 1.4 | 1.5 | 0.8 |
| 50.0 to 51.3 | 0.7 | 2.4 | 6.6 | 15.1 | 19.2 | 8.7 |

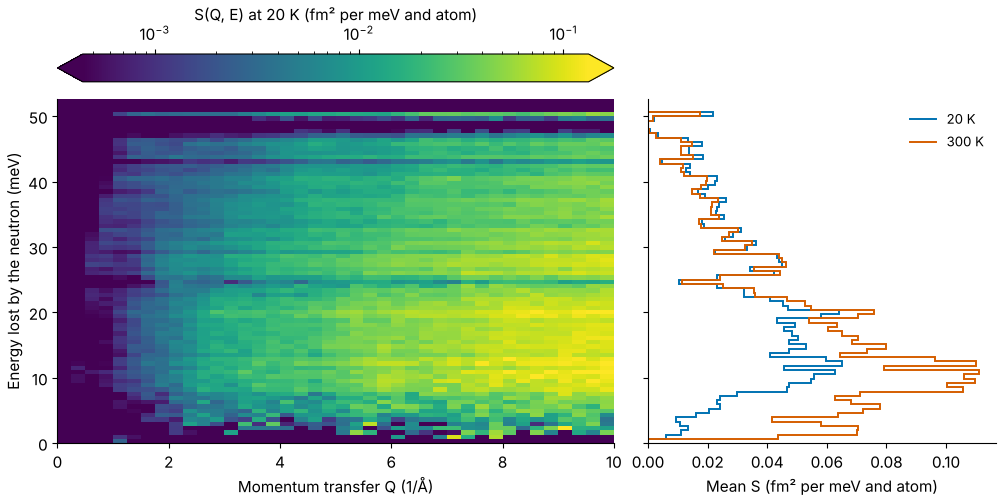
The coherent one-phonon scattering by a powder of S721 at 20 K (left, on a logarithmic scale), and its mean over Q from 2 to 10 1/Å at two temperatures (right). The speckle comes from sampling 100 vectors in each shell of Q.

These are the peaks of the mean spectrum at 20 K. A peak is a bin, 0.66 meV wide, that stands over three combined standard errors above the dip between it and any higher one. The search starts after the first bin that lies wholly above 0.1 THz, and at most the ten highest are listed.

| Energy (meV) | THz | S (fm² per meV and atom) | Standard error of S over ten batches of directions |
| --- | --- | --- | --- |
| 10.9 | 2.62 | 0.0629 | ±0.0027 |
| 12.2 | 2.94 | 0.0650 | ±0.0013 |
| 14.8 | 3.58 | 0.0531 | ±0.0011 |
| 20.1 | 4.85 | 0.0640 | ±0.0013 |
| 26.0 | 6.28 | 0.0424 | ±0.0013 |
| 27.3 | 6.60 | 0.0450 | ±0.0011 |
| 30.6 | 7.40 | 0.0363 | ±0.0008 |
| 32.6 | 7.87 | 0.0313 | ±0.0007 |
| 34.5 | 8.35 | 0.0256 | ±0.0007 |
| 37.2 | 8.99 | 0.0263 | ±0.0005 |

## Limits

The bars cover the sampling alone. Incoherent scattering, absorption, scattering by several phonons and the modes' widths are left out, as is which Q and E an instrument can reach. No separate long-range electric term is added to the phonons, so the splitting of longitudinal from transverse optical modes is missing at Γ and rough near it. The potential has no spins, and magnetic scattering is left out.
